# Charges and bonding: Sr5Ge2Cl2, polymorph S1

The nominal charges in Sr5Ge2Cl2 are Sr +2, Ge -4 and Cl -1.

It is one ordered structure, in space group P21/c.

Bader's analysis divides space at the surfaces across which the electron density has no gradient, so that each nucleus has a basin. The basins were found in the density of all electrons, rebuilt from the projector-augmented waves, with the weights of Yu and Trinkle in critic2. The smooth valence density was then added up in them, since a grid can't resolve the cusps at the nuclei.

The cell has 36 atoms, and these vectors in Å, which fix the axes x, y and z and all fractional coordinates: a₁ = (7.5604, 0.0000, 0.1763); a₂ = (0.0000, 9.0829, 0.0000); a₃ = (-0.4067, 0.0000, 16.2185). The density is that of r²SCAN+rVV10 in VASP at 600 eV, on a 3×3×2 mesh of k-points, and is tabulated on a grid of 120×144×240 points.

```
       N       E                     dE             d eps       ncg     rms          rms(c)
DAV:   1    -0.595018873495E+03   -0.59502E+03   -0.12103E+01  3664   0.138E+01    0.586E+01
DAV:   2    -0.594880498442E+03    0.13838E+00   -0.86210E-01  5120   0.517E+00    0.336E+01
DAV:   3    -0.594877823712E+03    0.26747E-02   -0.68075E-01  4608   0.274E+00    0.495E+00
DAV:   4    -0.594858116557E+03    0.19707E-01   -0.19318E-01  5056   0.222E+00    0.425E+00
DAV:   5    -0.594860743116E+03   -0.26266E-02   -0.19091E-02  5720   0.415E-01    0.581E-01
DAV:   6    -0.594860636567E+03    0.10655E-03   -0.64133E-04  4024   0.115E-01    0.545E-01
DAV:   7    -0.594860469624E+03    0.16694E-03   -0.42791E-04  4600   0.983E-02    0.523E-02
DAV:   8    -0.594860464473E+03    0.51511E-05   -0.28829E-05  2792   0.180E-02
   1 F= -.59486046E+03 E0= -.59486046E+03  d E =-.255604E-11
```

This is critic2's table, with the atoms in order of atomic number. Volumes are in bohr³, each of 0.14818 Å³. The last column has the valence electrons in each basin, and the columns cp, ncp and mult, which label the sites, aren't used. Nor are Pop and Lap, the sums of the whole density and its Laplacian, which the cusps spoil.

```
* Integrated atomic properties
# Integrable properties 1 to 4
# Id   cp   ncp   Name  Z   mult     Volume            Pop             Lap          electrons
  1    1    1      Cl   17  --   2.14070110E+02  1.82250587E+01  7.12070908E-01  7.91965846E+00
  2    2    2      Cl   17  --   2.14158233E+02  1.83921724E+01  6.54063807E-01  7.91965604E+00
  3    3    1      Cl   17  --   2.14070110E+02  1.82250587E+01  7.12070878E-01  7.91965846E+00
  4    4    2      Cl   17  --   2.14158233E+02  1.83921724E+01  6.54063767E-01  7.91965604E+00
  5    5    2      Cl   17  --   2.14158233E+02  1.83921724E+01  6.54063768E-01  7.91965604E+00
  6    6    1      Cl   17  --   2.14070110E+02  1.82250587E+01  7.12070876E-01  7.91965846E+00
  7    7    2      Cl   17  --   2.14158233E+02  1.83921724E+01  6.54063808E-01  7.91965604E+00
  8    8    1      Cl   17  --   2.14070110E+02  1.82250587E+01  7.12070906E-01  7.91965846E+00
  9    9    3      Ge   32  --   3.54093214E+02  5.21060622E+01 -1.29990071E+00  1.64281031E+01
  10   10   4      Ge   32  --   3.54467009E+02  5.84917613E+01 -1.03895813E+00  1.64275336E+01
  11   11   4      Ge   32  --   3.54467009E+02  5.84917613E+01 -1.03895813E+00  1.64275336E+01
  12   12   3      Ge   32  --   3.54093214E+02  5.21060622E+01 -1.29990071E+00  1.64281031E+01
  13   13   4      Ge   32  --   3.54467009E+02  5.84917613E+01 -1.03895815E+00  1.64275336E+01
  14   14   3      Ge   32  --   3.54093214E+02  5.21060622E+01 -1.29990072E+00  1.64281031E+01
  15   15   3      Ge   32  --   3.54093214E+02  5.21060622E+01 -1.29990071E+00  1.64281031E+01
  16   16   4      Ge   32  --   3.54467009E+02  5.84917613E+01 -1.03895816E+00  1.64275336E+01
  17   17   5      Sr   38  --   1.51796390E+02  3.65718016E+01 -1.35744875E-01  8.67808832E+00
  18   18   6      Sr   38  --   1.51869869E+02  3.82475408E+01 -7.33205374E-01  8.67737747E+00
  19   19   5      Sr   38  --   1.51796390E+02  3.65718016E+01 -1.35744875E-01  8.67808832E+00
  20   20   6      Sr   38  --   1.51869869E+02  3.82475408E+01 -7.33205375E-01  8.67737747E+00
  21   21   7      Sr   38  --   1.44197457E+02  7.01418821E+01 -1.55267408E+00  8.68275565E+00
  22   22   8      Sr   38  --   1.43854672E+02  3.73614337E+01  3.89380481E+00  8.67695717E+00
  23   23   7      Sr   38  --   1.44197457E+02  7.01418821E+01 -1.55267406E+00  8.68275565E+00
  24   24   8      Sr   38  --   1.43854672E+02  3.73614337E+01  3.89380481E+00  8.67695717E+00
  25   25   9      Sr   38  --   1.51553288E+02  3.70282598E+01 -4.99456317E-01  8.58986643E+00
  26   26   9      Sr   38  --   1.51553288E+02  3.70282598E+01 -4.99456316E-01  8.58986643E+00
  27   27   6      Sr   38  --   1.51869869E+02  3.82475408E+01 -7.33205374E-01  8.67737747E+00
  28   28   5      Sr   38  --   1.51796390E+02  3.65718016E+01 -1.35744874E-01  8.67808832E+00
  29   29   6      Sr   38  --   1.51869869E+02  3.82475408E+01 -7.33205377E-01  8.67737747E+00
  30   30   5      Sr   38  --   1.51796390E+02  3.65718016E+01 -1.35744868E-01  8.67808832E+00
  31   31   8      Sr   38  --   1.43854672E+02  3.73614337E+01  3.89380481E+00  8.67695717E+00
  32   32   7      Sr   38  --   1.44197457E+02  7.01418821E+01 -1.55267406E+00  8.68275565E+00
  33   33   8      Sr   38  --   1.43854672E+02  3.73614337E+01  3.89380481E+00  8.67695717E+00
  34   34   7      Sr   38  --   1.44197457E+02  7.01418821E+01 -1.55267408E+00  8.68275565E+00
  35   35   9      Sr   38  --   1.51553288E+02  3.70282598E+01 -4.99456316E-01  8.58986643E+00
  36   36   9      Sr   38  --   1.51553288E+02  3.70282598E+01 -4.99456316E-01  8.58986643E+00
------------------------------------------------------------------------------------------------
  Sum                            7.52024097E+03  1.46626389E+03  2.60284017E-11  3.67999985E+02
```

critic2 took 12.3 s, reading the grids included, with 16 threads (Intel(R) Xeon(R) Processor).

The basins hold 368.001 of the cell's 368 valence electrons, and fill 1114.38 of its 1114.38 Å³. An atom's charge is the valence count that the calculation gives it, less the electrons N in its basin. Its radius is that of a sphere of the basin's volume.

| Site | Atoms | Fractional position | Valence | N | Charge (e) | Volume (Å³) | Radius (Å) |
| --- | --- | --- | --- | --- | --- | --- | --- |
| Sr1 | 4 | 0.801 0.114 0.383 | 10 | 8.678 | +1.322 | 22.49 | 1.75 |
| Sr2 | 4 | 0.800 0.613 0.617 | 10 | 8.677 | +1.323 | 22.50 | 1.75 |
| Sr3 | 4 | 0.999 0.750 0.925 | 10 | 8.683 | +1.317 | 21.37 | 1.72 |
| Sr4 | 4 | 0.501 0.251 0.043 | 10 | 8.677 | +1.323 | 21.32 | 1.72 |
| Sr5 | 4 | 0.345 0.500 0.750 | 10 | 8.590 | +1.410 | 22.46 | 1.75 |
| Ge1 | 4 | 0.234 0.445 0.933 | 14 | 16.428 | -2.428 | 52.47 | 2.32 |
| Ge2 | 4 | 0.234 0.945 0.067 | 14 | 16.427 | -2.427 | 52.53 | 2.32 |
| Cl1 | 4 | 0.292 0.329 0.204 | 7 | 7.920 | -0.920 | 31.72 | 1.96 |
| Cl2 | 4 | 0.291 0.829 0.796 | 7 | 7.920 | -0.920 | 31.73 | 1.96 |

For an error bar the charges were found again in r²SCAN with lighter settings: 500 eV, a 2×2×1 mesh, a grid of 90×108×192 points and no rVV10.

```
* Integrated atomic properties
# Integrable properties 1 to 4
# Id   cp   ncp   Name  Z   mult     Volume            Pop             Lap          electrons
  1    1    1      Cl   17  --   2.13952222E+02  1.72291978E+01  8.40445746E+00  7.91772116E+00
  2    2    2      Cl   17  --   2.14036434E+02  1.74970589E+01  1.00450689E+01  7.91769895E+00
  3    3    1      Cl   17  --   2.13952222E+02  1.72291978E+01  8.40445745E+00  7.91772116E+00
  4    4    2      Cl   17  --   2.14036434E+02  1.74970589E+01  1.00450689E+01  7.91769895E+00
  5    5    2      Cl   17  --   2.14036434E+02  1.74970589E+01  1.00450689E+01  7.91769895E+00
  6    6    1      Cl   17  --   2.13952222E+02  1.72291978E+01  8.40445746E+00  7.91772116E+00
  7    7    2      Cl   17  --   2.14036434E+02  1.74970589E+01  1.00450689E+01  7.91769895E+00
  8    8    1      Cl   17  --   2.13952222E+02  1.72291978E+01  8.40445746E+00  7.91772116E+00
  9    9    3      Ge   32  --   3.53861414E+02  4.64312872E+01  2.55734076E+00  1.64344853E+01
  10   10   4      Ge   32  --   3.54234145E+02  4.21614497E+01  1.87003147E+00  1.64338677E+01
  11   11   4      Ge   32  --   3.54234145E+02  4.21614497E+01  1.87003147E+00  1.64338677E+01
  12   12   3      Ge   32  --   3.53861414E+02  4.64312872E+01  2.55734076E+00  1.64344853E+01
  13   13   4      Ge   32  --   3.54234145E+02  4.21614497E+01  1.87003148E+00  1.64338677E+01
  14   14   3      Ge   32  --   3.53861414E+02  4.64312872E+01  2.55734076E+00  1.64344853E+01
  15   15   3      Ge   32  --   3.53861414E+02  4.64312872E+01  2.55734076E+00  1.64344853E+01
  16   16   4      Ge   32  --   3.54234145E+02  4.21614497E+01  1.87003148E+00  1.64338677E+01
  17   17   5      Sr   38  --   1.51630892E+02  3.51091120E+01 -8.85556572E-01  8.67446796E+00
  18   18   6      Sr   38  --   1.51705493E+02  3.53191898E+01 -4.33652347E-01  8.67372602E+00
  19   19   5      Sr   38  --   1.51630892E+02  3.51091120E+01 -8.85556573E-01  8.67446796E+00
  20   20   6      Sr   38  --   1.51705493E+02  3.53191898E+01 -4.33652348E-01  8.67372602E+00
  21   21   7      Sr   38  --   1.43957453E+02  3.55364914E+01 -1.78782701E-01  8.67972191E+00
  22   22   8      Sr   38  --   1.43810766E+02  4.03454343E+01  1.21295069E-02  8.67430732E+00
  23   23   7      Sr   38  --   1.43957453E+02  3.55364914E+01 -1.78782701E-01  8.67972191E+00
  24   24   8      Sr   38  --   1.43810766E+02  4.03454343E+01  1.21295067E-02  8.67430732E+00
  25   25   9      Sr   38  --   1.52871422E+02  1.73622358E+02 -2.13910364E+01  8.59398716E+00
  26   26   9      Sr   38  --   1.52871422E+02  1.73622358E+02 -2.13910364E+01  8.59398716E+00
  27   27   6      Sr   38  --   1.51705493E+02  3.53191898E+01 -4.33652348E-01  8.67372602E+00
  28   28   5      Sr   38  --   1.51630892E+02  3.51091120E+01 -8.85556574E-01  8.67446796E+00
  29   29   6      Sr   38  --   1.51705493E+02  3.53191898E+01 -4.33652346E-01  8.67372602E+00
  30   30   5      Sr   38  --   1.51630892E+02  3.51091120E+01 -8.85556574E-01  8.67446796E+00
  31   31   8      Sr   38  --   1.43810766E+02  4.03454343E+01  1.21295067E-02  8.67430732E+00
  32   32   7      Sr   38  --   1.43957453E+02  3.55364914E+01 -1.78782701E-01  8.67972191E+00
  33   33   8      Sr   38  --   1.43810766E+02  4.03454343E+01  1.21295070E-02  8.67430732E+00
  34   34   7      Sr   38  --   1.43957453E+02  3.55364914E+01 -1.78782701E-01  8.67972191E+00
  35   35   9      Sr   38  --   1.52871422E+02  1.73622358E+02 -2.13910364E+01  8.59398716E+00
  36   36   9      Sr   38  --   1.52871422E+02  1.73622358E+02 -2.13910365E+01  8.59398716E+00
------------------------------------------------------------------------------------------------
  Sum                            7.52024097E+03  1.77300632E+03 -2.07577955E-10  3.67999934E+02
```

critic2 took 4.5 s, reading the grids included, with 16 threads (AMD EPYC).

Then they were found with those settings in the hybrid HSE06.

```
       N       E                     dE             d eps       ncg     rms          rms(c)
DAV:   1    -0.245443708285E+03   -0.24544E+03   -0.71028E+00  2024   0.957E+00    0.239E+01
DAV:   2    -0.245523436347E+03   -0.79728E-01   -0.58270E-01  2568   0.230E+00    0.366E+01
DAV:   3    -0.245507814615E+03    0.15622E-01   -0.44755E-02  2632   0.558E-01    0.307E+01
DAV:   4    -0.245501568769E+03    0.62458E-02   -0.16641E-02  1824   0.341E-01    0.232E+01
DAV:   5    -0.245500606094E+03    0.96267E-03   -0.86894E-03  1840   0.282E-01    0.176E+01
DAV:   6    -0.245500532772E+03    0.73322E-04   -0.22346E-03  1344   0.193E-01    0.132E+01
DAV:   7    -0.245500513411E+03    0.19361E-04   -0.75960E-04  1088   0.150E-01    0.990E+00
DAV:   8    -0.245500527057E+03   -0.13646E-04   -0.51296E-04  1064   0.123E-01    0.744E+00
DAV:   9    -0.245500563108E+03   -0.36051E-04   -0.37459E-04  1064   0.951E-02    0.558E+00
DAV:  10    -0.245500602837E+03   -0.39729E-04   -0.27803E-04  1064   0.852E-02    0.419E+00
DAV:  11    -0.245500633656E+03   -0.30820E-04   -0.17823E-04  1064   0.713E-02    0.314E+00
DAV:  12    -0.245500657246E+03   -0.23590E-04   -0.11828E-04  1040   0.558E-02    0.236E+00
DAV:  13    -0.245500674690E+03   -0.17444E-04   -0.81797E-05  1016   0.442E-02    0.177E+00
DAV:  14    -0.245500687441E+03   -0.12751E-04   -0.57455E-05  1016   0.384E-02
   1 F= -.24550069E+03 E0= -.24550069E+03  d E =-.251224E-28
```

```
* Integrated atomic properties
# Integrable properties 1 to 4
# Id   cp   ncp   Name  Z   mult     Volume            Pop             Lap          electrons
  1    1    1      Cl   17  --   2.13438848E+02  1.72289781E+01  8.00053117E+00  7.91770604E+00
  2    2    2      Cl   17  --   2.13525134E+02  1.74968528E+01  8.82580062E+00  7.91770850E+00
  3    3    1      Cl   17  --   2.13438882E+02  1.72289779E+01  8.00074650E+00  7.91770543E+00
  4    4    2      Cl   17  --   2.13525063E+02  1.74968532E+01  8.82570778E+00  7.91770756E+00
  5    5    2      Cl   17  --   2.13525110E+02  1.74968530E+01  8.82548671E+00  7.91770812E+00
  6    6    1      Cl   17  --   2.13438950E+02  1.72289775E+01  8.00060274E+00  7.91770614E+00
  7    7    2      Cl   17  --   2.13525138E+02  1.74968533E+01  8.82521777E+00  7.91770876E+00
  8    8    1      Cl   17  --   2.13438910E+02  1.72289777E+01  8.00071706E+00  7.91770506E+00
  9    9    3      Ge   32  --   3.53042658E+02  4.64056191E+01  6.40145789E+00  1.64084704E+01
  10   10   4      Ge   32  --   3.53423127E+02  4.21359645E+01  5.84544823E+00  1.64079589E+01
  11   11   4      Ge   32  --   3.53423314E+02  4.21359575E+01  5.84634268E+00  1.64079637E+01
  12   12   3      Ge   32  --   3.53042891E+02  4.64056319E+01  6.40141163E+00  1.64084742E+01
  13   13   4      Ge   32  --   3.53423322E+02  4.21359693E+01  5.84611969E+00  1.64079628E+01
  14   14   3      Ge   32  --   3.53042863E+02  4.64056154E+01  6.40141306E+00  1.64084728E+01
  15   15   3      Ge   32  --   3.53042766E+02  4.64056364E+01  6.40141660E+00  1.64084709E+01
  16   16   4      Ge   32  --   3.53423111E+02  4.21359635E+01  5.84544858E+00  1.64079587E+01
  17   17   5      Sr   38  --   1.52036102E+02  3.51181993E+01 -8.01737675E-01  8.68367416E+00
  18   18   6      Sr   38  --   1.52108071E+02  3.53282619E+01 -4.39810601E-01  8.68292521E+00
  19   19   5      Sr   38  --   1.52036048E+02  3.51181980E+01 -8.01723802E-01  8.68367286E+00
  20   20   6      Sr   38  --   1.52108004E+02  3.53282613E+01 -4.39827632E-01  8.68292314E+00
  21   21   7      Sr   38  --   1.44306139E+02  3.55475847E+01 -1.95368836E-01  8.69089404E+00
  22   22   8      Sr   38  --   1.44346424E+02  4.03582140E+01 -8.75776845E-02  8.68707738E+00
  23   23   7      Sr   38  --   1.44306155E+02  3.55475832E+01 -1.95361395E-01  8.69089402E+00
  24   24   8      Sr   38  --   1.44346441E+02  4.03582147E+01 -8.75622225E-02  8.68707788E+00
  25   25   9      Sr   38  --   1.53833575E+02  1.73632271E+02 -2.75496216E+01  8.60356806E+00
  26   26   9      Sr   38  --   1.53833498E+02  1.73632270E+02 -2.75486138E+01  8.60356565E+00
  27   27   6      Sr   38  --   1.52108016E+02  3.53282591E+01 -4.39833899E-01  8.68292389E+00
  28   28   5      Sr   38  --   1.52036071E+02  3.51181986E+01 -8.01803204E-01  8.68367456E+00
  29   29   6      Sr   38  --   1.52108030E+02  3.53282613E+01 -4.39846950E-01  8.68292523E+00
  30   30   5      Sr   38  --   1.52036115E+02  3.51181972E+01 -8.01779363E-01  8.68367615E+00
  31   31   8      Sr   38  --   1.44346488E+02  4.03582147E+01 -8.75672437E-02  8.68707971E+00
  32   32   7      Sr   38  --   1.44306123E+02  3.55475743E+01 -1.95356069E-01  8.69089188E+00
  33   33   8      Sr   38  --   1.44346467E+02  4.03582145E+01 -8.75784648E-02  8.68707897E+00
  34   34   7      Sr   38  --   1.44306092E+02  3.55475794E+01 -1.95365378E-01  8.69089093E+00
  35   35   9      Sr   38  --   1.53833554E+02  1.73632272E+02 -2.75487581E+01  8.60356612E+00
  36   36   9      Sr   38  --   1.53833468E+02  1.73632270E+02 -2.75487748E+01  8.60356576E+00
------------------------------------------------------------------------------------------------
  Sum                            7.52024097E+03  1.77300778E+03 -2.58175703E-10  3.67999934E+02
```

The error bar is the root of the sum of the squares of the two changes in each element's mean. It covers the settings and the choice between these two functionals, and not the choice of how to divide space.

| Element | First run (e) | Lighter settings (e) | HSE06 (e) | ± |
| --- | --- | --- | --- | --- |
| Sr | +1.339 | +1.341 | +1.330 | 0.011 |
| Ge | -2.428 | -2.434 | -2.408 | 0.027 |
| Cl | -0.920 | -0.918 | -0.918 | 0.002 |

Hirshfeld's rule divides space otherwise. It shares the density at each point among the atoms in proportion to their free, neutral densities, and usually gives smaller charges. Here it was applied to the smooth valence density of the first run.

```
* Integrated atomic properties
# Integrable properties 1 to 4
# Id   cp   ncp   Name  Z   mult     Volume            Pop             Lap          electrons
  1    1    1      Cl   17  --   1.37014528E+02  1.73597015E+01 -1.95079738E+00  7.06182487E+00
  2    2    2      Cl   17  --   1.37044847E+02  1.75271180E+01 -1.95259995E+00  7.06211993E+00
  3    3    1      Cl   17  --   1.37014528E+02  1.73597015E+01 -1.95079738E+00  7.06182487E+00
  4    4    2      Cl   17  --   1.37044847E+02  1.75271180E+01 -1.95259995E+00  7.06211993E+00
  5    5    2      Cl   17  --   1.37044847E+02  1.75271180E+01 -1.95259995E+00  7.06211993E+00
  6    6    1      Cl   17  --   1.37014528E+02  1.73597015E+01 -1.95079738E+00  7.06182487E+00
  7    7    2      Cl   17  --   1.37044847E+02  1.75271180E+01 -1.95259995E+00  7.06211993E+00
  8    8    1      Cl   17  --   1.37014528E+02  1.73597015E+01 -1.95079738E+00  7.06182487E+00
  9    9    3      Ge   32  --   1.78027678E+02  5.00830488E+01 -1.50546899E+00  1.43798060E+01
  10   10   4      Ge   32  --   1.78195989E+02  5.64688816E+01 -1.54446353E+00  1.43794407E+01
  11   11   4      Ge   32  --   1.78195989E+02  5.64688816E+01 -1.54446353E+00  1.43794407E+01
  12   12   3      Ge   32  --   1.78027678E+02  5.00830488E+01 -1.50546899E+00  1.43798060E+01
  13   13   4      Ge   32  --   1.78195989E+02  5.64688816E+01 -1.54446353E+00  1.43794407E+01
  14   14   3      Ge   32  --   1.78027678E+02  5.00830488E+01 -1.50546899E+00  1.43798060E+01
  15   15   3      Ge   32  --   1.78027678E+02  5.00830488E+01 -1.50546899E+00  1.43798060E+01
  16   16   4      Ge   32  --   1.78195989E+02  5.64688816E+01 -1.54446353E+00  1.43794407E+01
  17   17   5      Sr   38  --   2.54192809E+02  3.77046908E+01  1.32155090E+00  9.81782172E+00
  18   18   6      Sr   38  --   2.54342308E+02  3.93805556E+01  1.32303053E+00  9.81720032E+00
  19   19   5      Sr   38  --   2.54192809E+02  3.77046908E+01  1.32155090E+00  9.81782172E+00
  20   20   6      Sr   38  --   2.54342308E+02  3.93805556E+01  1.32303053E+00  9.81720032E+00
  21   21   7      Sr   38  --   2.37497717E+02  7.12886750E+01  1.32483358E+00  9.83815980E+00
  22   22   8      Sr   38  --   2.37313129E+02  3.85366125E+01  1.31516657E+00  9.86127729E+00
  23   23   7      Sr   38  --   2.37497717E+02  7.12886750E+01  1.32483358E+00  9.83815980E+00
  24   24   8      Sr   38  --   2.37313129E+02  3.85366125E+01  1.31516657E+00  9.86127729E+00
  25   25   9      Sr   38  --   2.66431238E+02  3.82166888E+01  1.66874827E+00  9.78234561E+00
  26   26   9      Sr   38  --   2.66431238E+02  3.82166888E+01  1.66874827E+00  9.78234561E+00
  27   27   6      Sr   38  --   2.54342308E+02  3.93805556E+01  1.32303053E+00  9.81720032E+00
  28   28   5      Sr   38  --   2.54192809E+02  3.77046908E+01  1.32155090E+00  9.81782172E+00
  29   29   6      Sr   38  --   2.54342308E+02  3.93805556E+01  1.32303053E+00  9.81720032E+00
  30   30   5      Sr   38  --   2.54192809E+02  3.77046908E+01  1.32155090E+00  9.81782172E+00
  31   31   8      Sr   38  --   2.37313129E+02  3.85366125E+01  1.31516657E+00  9.86127729E+00
  32   32   7      Sr   38  --   2.37497717E+02  7.12886750E+01  1.32483358E+00  9.83815980E+00
  33   33   8      Sr   38  --   2.37313129E+02  3.85366125E+01  1.31516657E+00  9.86127729E+00
  34   34   7      Sr   38  --   2.37497717E+02  7.12886750E+01  1.32483358E+00  9.83815980E+00
  35   35   9      Sr   38  --   2.66431238E+02  3.82166888E+01  1.66874827E+00  9.78234561E+00
  36   36   9      Sr   38  --   2.66431238E+02  3.82166888E+01  1.66874827E+00  9.78234561E+00
------------------------------------------------------------------------------------------------
  Sum                            7.52024097E+03  1.46626389E+03 -5.01207409E-09  3.67999985E+02
```

critic2 took 31.7 s, reading the grids included, with 16 threads (Intel(R) Xeon(R) Processor).

| Element | Valence | Mean N | Hirshfeld charge (e) | Bader charge (e) |
| --- | --- | --- | --- | --- |
| Sr | 10 | 9.823 | +0.177 | +1.339 |
| Ge | 14 | 14.380 | -0.380 | -2.428 |
| Cl | 7 | 7.062 | -0.062 | -0.920 |

The nominal charges are oxidation states that were assumed with the composition, and not calculated, so they need not be this structure's. Against them the mean Bader charges are Sr +1.34 for +2 (67%), Ge -2.43 for -4 (61%) and Cl -0.92 for -1 (92%).

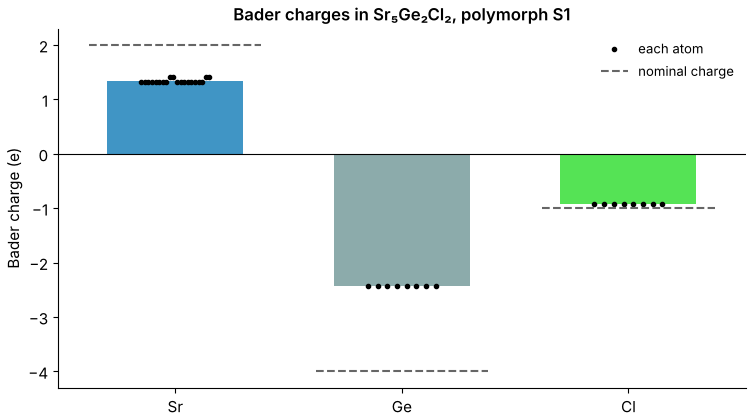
The Bader charge of each atom (dots) and each element's mean (bars), with the assumed nominal charges (dashed).

Neighbours are pairs with no third atom in the sphere that they span, and within 1.2 times either atom's nearest distance, with each distance scaled by the two covalent radii. A contact with under a fifth of the density of the densest one between the same elements is left out, as is one whose line dips twice. Along each pair's straight line the density of all electrons was interpolated, and its least value found. That lies close to the bond critical point of an unbent bond. It is low where closed shells touch, and higher where electrons are shared. Its place divides the distance into two radii.

| Pair | Distance (Å) | In the cell | Least density (e/Å³) | First radius (Å) | Second radius (Å) |
| --- | --- | --- | --- | --- | --- |
| Sr1–Ge2 | 3.128 | 4 | 0.161 | 1.47 | 1.66 |
| Sr2–Ge1 | 3.130 | 4 | 0.161 | 1.47 | 1.66 |
| Sr5–Ge2 | 3.130 | 4 | 0.152 | 1.47 | 1.66 |
| Sr5–Ge1 | 3.130 | 4 | 0.152 | 1.47 | 1.66 |
| Sr4–Ge1 | 3.216 | 4 | 0.136 | 1.51 | 1.70 |
| Sr4–Ge2 | 3.220 | 4 | 0.135 | 1.51 | 1.71 |
| Sr3–Ge2 | 3.287 | 4 | 0.130 | 1.51 | 1.77 |
| Sr3–Ge1 | 3.291 | 4 | 0.130 | 1.51 | 1.78 |
| Sr2–Ge2 | 3.352 | 4 | 0.122 | 1.54 | 1.81 |
| Sr1–Ge1 | 3.359 | 4 | 0.121 | 1.55 | 1.81 |
| Sr3–Ge2 | 3.397 | 4 | 0.119 | 1.53 | 1.87 |
| Sr3–Ge1 | 3.400 | 4 | 0.119 | 1.53 | 1.87 |
| Sr1–Ge1 | 3.408 | 4 | 0.111 | 1.57 | 1.84 |
| Sr2–Ge2 | 3.423 | 4 | 0.109 | 1.57 | 1.85 |
| Sr4–Ge1 | 3.438 | 4 | 0.106 | 1.58 | 1.86 |
| Sr4–Ge2 | 3.457 | 4 | 0.104 | 1.56 | 1.90 |
| Sr2–Cl2 | 3.028 | 4 | 0.131 | 1.45 | 1.57 |
| Sr1–Cl1 | 3.032 | 4 | 0.130 | 1.46 | 1.58 |
| Sr1–Cl2 | 3.036 | 4 | 0.125 | 1.46 | 1.58 |
| Sr2–Cl1 | 3.039 | 4 | 0.124 | 1.46 | 1.58 |
| Sr5–Cl2 | 3.102 | 4 | 0.105 | 1.49 | 1.61 |
| Sr5–Cl1 | 3.105 | 4 | 0.105 | 1.49 | 1.61 |
| Sr3–Cl1 | 3.122 | 4 | 0.106 | 1.50 | 1.62 |
| Sr3–Cl2 | 3.124 | 4 | 0.106 | 1.50 | 1.62 |
| Sr4–Cl2 | 3.135 | 4 | 0.102 | 1.50 | 1.63 |
| Sr4–Cl1 | 3.136 | 4 | 0.102 | 1.51 | 1.63 |
| Sr5–Cl1 | 3.239 | 4 | 0.082 | 1.52 | 1.72 |
| Sr5–Cl2 | 3.254 | 4 | 0.079 | 1.53 | 1.72 |
| Sr2–Sr4 | 3.659 | 4 | 0.045 | 1.83 | 1.83 |
| Sr1–Sr4 | 3.662 | 4 | 0.045 | 1.83 | 1.83 |
| Sr1–Sr3 | 3.671 | 4 | 0.046 | 1.84 | 1.84 |
| Sr2–Sr3 | 3.675 | 4 | 0.046 | 1.84 | 1.84 |
| Sr1–Sr3 | 3.689 | 4 | 0.039 | 1.84 | 1.84 |
| Sr2–Sr3 | 3.694 | 4 | 0.039 | 1.85 | 1.85 |
| Sr3–Sr4 | 3.817 | 8 | 0.044 | 1.91 | 1.91 |
| Sr1–Sr2 | 3.907 | 4 | 0.049 | 1.95 | 1.95 |
| Sr2–Sr4 | 4.181 | 4 | 0.036 | 2.09 | 2.09 |
| Sr1–Sr4 | 4.184 | 4 | 0.036 | 2.09 | 2.09 |
| Sr2–Sr5 | 4.196 | 4 | 0.026 | 2.10 | 2.10 |
| Sr1–Sr5 | 4.200 | 4 | 0.026 | 2.10 | 2.10 |
| Sr4–Sr5 | 4.215 | 4 | 0.034 | 2.07 | 2.15 |
| Sr4–Sr5 | 4.230 | 4 | 0.034 | 2.07 | 2.16 |
| Sr1–Sr5 | 4.266 | 4 | 0.047 | 2.18 | 2.09 |
| Sr2–Sr5 | 4.270 | 4 | 0.047 | 2.18 | 2.09 |

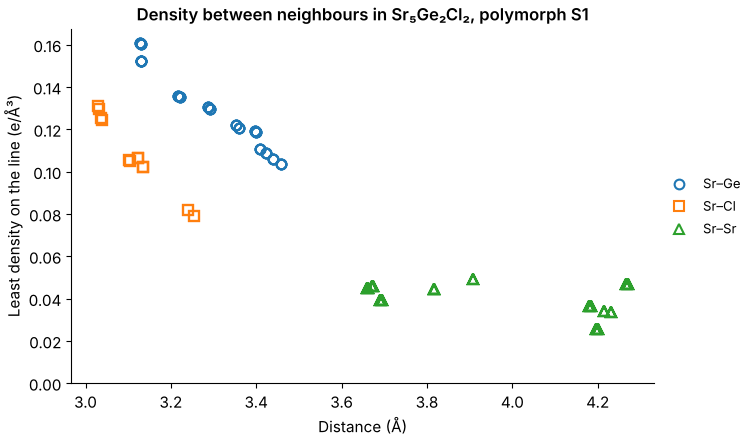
The least electron density on the straight line between each pair of neighbours, against their distance.

This is the density in e/Å³ along the densest contact of each pair of elements, against the share of the way from the first atom to the second.

| Share | Sr–Ge, 3.13 Å | Sr–Cl, 3.03 Å | Sr–Sr, 3.91 Å |
| --- | --- | --- | --- |
| 0.15 | 6.16 | 6.98 | 3.36 |
| 0.20 | 2.87 | 3.15 | 1.57 |
| 0.25 | 1.54 | 1.78 | 0.622 |
| 0.30 | 0.754 | 0.911 | 0.235 |
| 0.35 | 0.369 | 0.443 | 0.103 |
| 0.40 | 0.211 | 0.225 | 0.0624 |
| 0.45 | 0.163 | 0.143 | 0.0513 |
| 0.50 | 0.168 | 0.134 | 0.0491 |
| 0.55 | 0.202 | 0.179 | 0.0513 |
| 0.60 | 0.259 | 0.281 | 0.0623 |
| 0.65 | 0.349 | 0.469 | 0.103 |
| 0.70 | 0.497 | 0.788 | 0.235 |
| 0.75 | 0.844 | 1.27 | 0.622 |
| 0.80 | 2.19 | 1.82 | 1.57 |
| 0.85 | 9.16 | 2.69 | 3.36 |

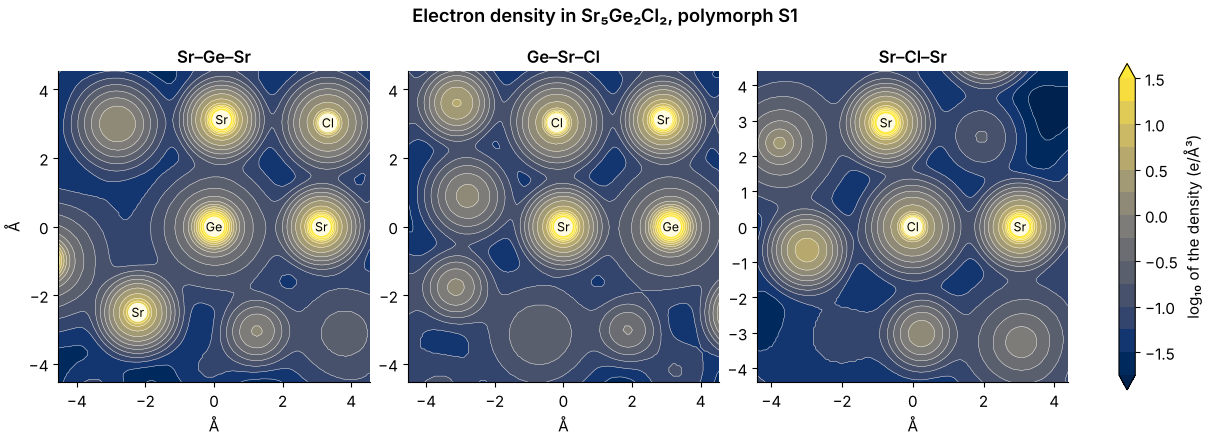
The density of all electrons in planes through Sr–Ge–Sr, Ge–Sr–Cl and Sr–Cl–Sr, with contours a quarter of a decade apart. Atoms within 0.35 Å of a plane are labelled.

The electron localisation function, ELF, is near 1 where electrons pair, 0.5 in a uniform gas, and near 0 between closed shells. It was found from the smooth valence orbitals on a grid of 48×54×98 points, so it is only qualitative near a nucleus, and means nothing inside the cores. These are its values along the same lines.

| Share | Sr–Ge | Sr–Cl | Sr–Sr |
| --- | --- | --- | --- |
| 0.25 | 0.86 | 0.88 | 0.74 |
| 0.30 | 0.70 | 0.83 | 0.34 |
| 0.35 | 0.37 | 0.60 | 0.08 |
| 0.40 | 0.13 | 0.22 | 0.05 |
| 0.45 | 0.13 | 0.06 | 0.07 |
| 0.50 | 0.30 | 0.08 | 0.10 |
| 0.55 | 0.55 | 0.31 | 0.07 |
| 0.60 | 0.65 | 0.66 | 0.05 |
| 0.65 | 0.59 | 0.81 | 0.08 |
| 0.70 | 0.44 | 0.86 | 0.34 |
| 0.75 | 0.34 | 0.87 | 0.74 |

| Pair | Mean ELF where the density is least |
| --- | --- |
| Sr–Ge | 0.16 |
| Sr–Cl | 0.05 |
| Sr–Sr | 0.06 |

Its maxima above 0.6 that lie over 0.45 Å from every nucleus mark bonding pairs, lone pairs, or the closed outer shell of an anion or a cation. One this close to a heavy atom can lie inside its core. In a void with almost no density the function is unreliable. Those over 0.5 Å beyond the nearest atom's covalent radius aren't listed. This is the highest beside each site.

| Nearest site | ELF | Fractional position | Distance (Å) | Next nearest | Its distance (Å) |
| --- | --- | --- | --- | --- | --- |
| Sr1 | 0.89 | 0.167 0.648 0.153 | 0.71 | Cl2 | 2.51 |
| Sr2 | 0.89 | 0.833 0.852 0.153 | 0.72 | Cl1 | 2.52 |
| Sr5 | 0.89 | 0.750 0.500 0.255 | 0.72 | Ge2 | 2.94 |
| Sr4 | 0.89 | 0.479 0.796 0.490 | 0.69 | Ge1 | 2.85 |
| Sr3 | 0.89 | 0.938 0.278 0.602 | 0.69 | Cl2 | 2.44 |
| Cl2 | 0.88 | 0.312 0.759 0.296 | 0.81 | Sr5 | 2.32 |
| Cl1 | 0.88 | 0.688 0.759 0.796 | 0.81 | Sr5 | 2.32 |
| Ge2 | 0.78 | 0.750 0.907 0.969 | 1.47 | Sr4 | 2.39 |
| Ge1 | 0.78 | 0.250 0.907 0.469 | 1.47 | Sr4 | 2.37 |

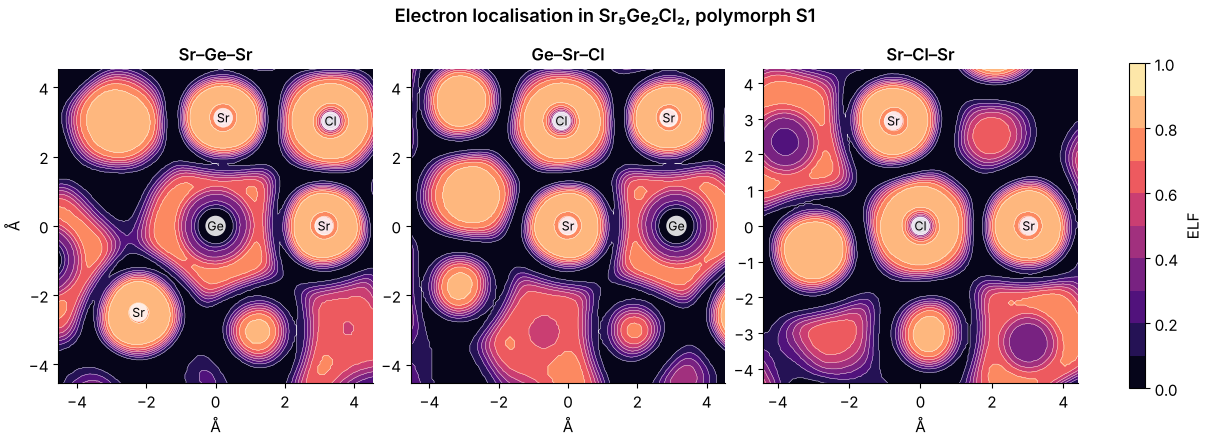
The electron localisation function of the valence electrons in planes through Sr–Ge–Sr, Ge–Sr–Cl and Sr–Cl–Sr. Atoms within 0.35 Å of a plane are labelled, and values inside their cores mean nothing. Any specks or ragged edges where the density is low are numerical noise.

VASP averages an electron's electrostatic energy in the smooth density over a small sphere round each nucleus. Between atoms of one element, a lower energy tends to bind the core electrons more tightly. It isn't a core level, which also feels exchange and correlation, and the true shape of the atom's own shells inside its sphere. So calculated core levels can split by more or less. These are VASP's values in eV, with the atoms in order of atomic number.

```
 average (electrostatic) potential at core
       1-152.0740       2-152.0691       3-152.0740       4-152.0691       5-152.0691
       6-152.0740       7-152.0691       8-152.0740       9 -33.6607      10 -33.6615
      11 -33.6615      12 -33.6607      13 -33.6615      14 -33.6607      15 -33.6607
      16 -33.6615      17 -62.6349      18 -62.6389      19 -62.6349      20 -62.6389
      21 -62.5277      22 -62.3344      23 -62.5277      24 -62.3344      25 -62.9638
      26 -62.9638      27 -62.6389      28 -62.6349      29 -62.6389      30 -62.6349
      31 -62.3344      32 -62.5277      33 -62.3344      34 -62.5277      35 -62.9638
      36 -62.9638
```

| Site | Energy at the core (eV) | Below the element's mean (eV) | Madelung potential of the Bader charges (V) | Of the nominal charges (V) |
| --- | --- | --- | --- | --- |
| Sr1 | -62.635 | +0.01 | -10.11 | -15.37 |
| Sr2 | -62.639 | +0.02 | -10.11 | -15.37 |
| Sr3 | -62.528 | -0.09 | -10.46 | -16.29 |
| Sr4 | -62.334 | -0.29 | -10.91 | -17.00 |
| Sr5 | -62.964 | +0.34 | -10.91 | -14.78 |
| Ge1 | -33.661 | 0.00 | +16.97 | +26.99 |
| Ge2 | -33.661 | 0.00 | +16.95 | +26.96 |
| Cl1 | -152.074 | 0.00 | +8.91 | +11.98 |
| Cl2 | -152.069 | 0.00 | +8.90 | +11.97 |

The Madelung potentials are Ewald sums over point charges at the other nuclei. A higher one binds electrons more tightly, but it leaves out the atom's own charge and the shapes of its neighbours, so it need not follow small shifts. Their energy, E = ½ Σ qV, is -9.39 eV per atom with the Bader charges and -22.08 with the nominal ones.
